# Work function: Zn3Ga8Co, polymorph F2

The slabs' levels are VASP's, in r²SCAN+rVV10.

Zn3Ga8Co is treated as an alloy, with no charges.

## Set-up

The slabs are cut from F2-183, the ordering of polymorph F2 that stands for the most weight at 300 K, 85%. The slabs are those of the surface energies, with the same indices.

As it is calculated here, without spin or U, the crystal is a metal, so it has a work function and no band edges. That is the energy from the Fermi level to the vacuum just outside a face.

## The (011) face

The slab has 48 atoms in 1 repeat of the crystal, and as cut is 8.9 Å thick. No thicker one was run in DFT.

This is VASP's electrostatic energy of an electron, averaged over planes, on the slab's own zero. Each pair is a height above the slab's middle in Å and the energy in eV.

```
−10.98 4.705; −10.48 4.705; −9.98 4.705; −9.48 4.705; −8.98 4.705; −8.48 4.705; −7.98 4.705; −7.48 4.704; −6.98 4.700; −6.48 4.684; −5.98 4.627; −5.48 4.416; −4.98 3.667; −4.48 0.987; −3.98 −5.372; −3.48 −10.176; −2.98 −10.067; −2.48 −6.307; −1.98 −3.962; −1.48 −6.955; −0.98 −8.755; −0.48 −6.889; 0.02 −5.116; 0.52 −5.226; 1.02 −6.573; 1.52 −8.577; 2.02 −7.692; 2.52 −6.175; 3.02 −6.080; 3.52 −7.060; 4.02 −7.759; 4.52 −3.529; 5.02 1.700; 5.52 3.894; 6.02 4.485; 6.52 4.649; 7.02 4.693; 7.52 4.705; 8.02 4.708; 8.52 4.709; 9.02 4.710; 9.52 4.710; 10.02 4.710; 10.52 4.710; 11.02 4.710
```

The vacuum level, read 1.5 Å from the cell's edge, is 4.706 eV below the slab and 4.710 above it. It changes by 0.001 eV over the next 0.7 Å inward.

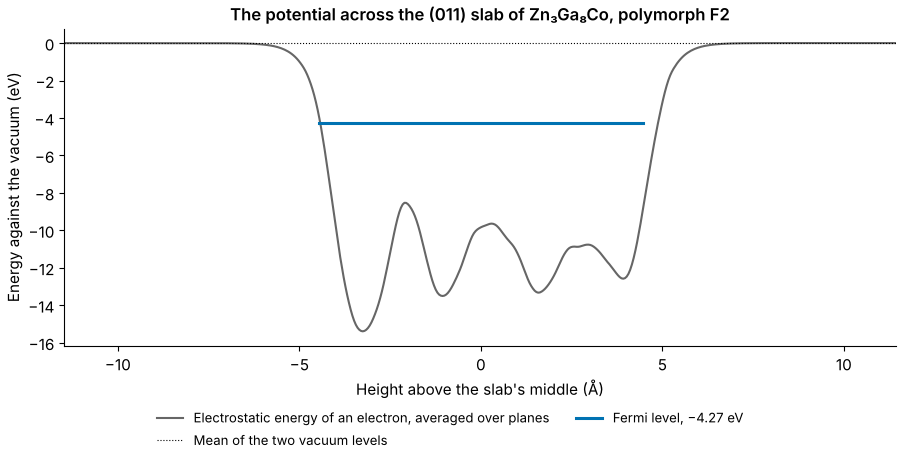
The potential across the (011) slab in r²SCAN+rVV10, with its Fermi level.

```
 E-fermi :   0.4374     XC(G=0):  -5.7503     alpha+bet : -5.4155
```

The slab's Fermi level is 0.437 eV, so its work function is 4.27 and 4.27 eV below and above.

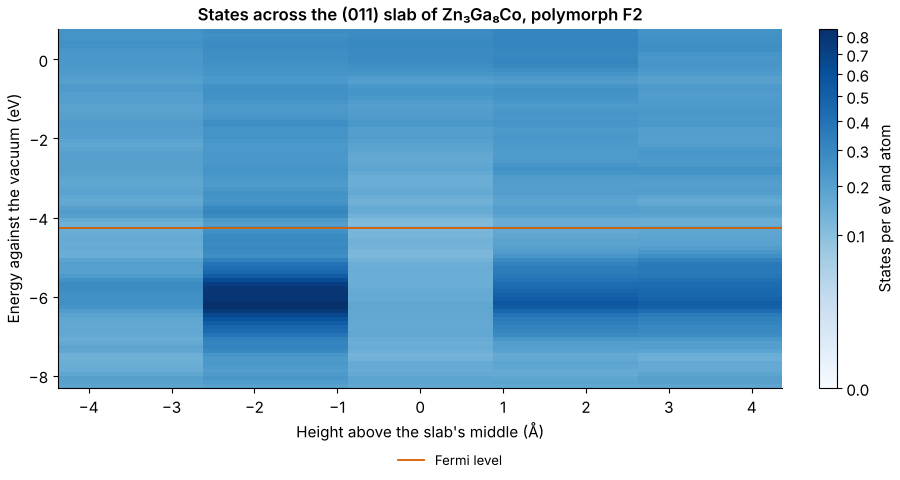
The density of states in slices across the (011) slab in r²SCAN+rVV10, counting only what lies within the atoms' spheres, with each atom shared between its two nearest slices. It comes from a 5×3×1 mesh with each level broadened by a Gaussian of 0.1 eV, so edges are blurred and a wide band can show false dips. The colour scale is stretched at its low end, so that faint states show.

## Result and limits

In r²SCAN+rVV10 the work function is 4.27 and 4.27 eV on the two sides of (011). The faces are clean and in vacuum. Water, adsorbates or another termination add dipoles, which would move these levels. Spin–orbit coupling is left out. (011) is at PET-MAD's geometry, and has no error bar.
